# The search for the structures of Nb2V6SnO21

The nominal charges in Nb2V6SnO21 are Nb +5, V +5, Sn +2 and O -2. A search relaxed 39346 starts, in cells of up to 60 atoms, and found 4180 distinct states, numbered from the lowest. These energies come from a learned interatomic potential, not from DFT, and are for static structures at zero pressure. They are in meV per atom above the lowest state. A structure is given by its space group, its conventional cell in Å and degrees, and one atom of each site, with its Wyckoff position and fractional coordinates. Wave vectors and meshes refer to the primitive cell that was calculated, which isn't always the one printed. An atom's neighbours are those within 1.2 times the distance of its nearest, with each distance scaled by the two atoms' covalent radii, and any within the sum of those radii.

## The course of the search

Of the states, 400 lie within 5 meV/atom of the lowest, 1987 within 10, 2400 within 25, 2611 within 50 and 2949 within 100. After the first search, 3 more lineages each began from starts of their own, and then all were merged. Before the merger the first search ended at +3.0 meV/atom, and the others at +1.8, +1.4 and +2.4. No start reached the lowest state directly: it came from changing or reordering another, so a lower state may well exist. Within 50 meV/atom of it, starts reached 2599 states, 1673 of them only once and 369 twice. By the Chao1 estimate about 3780 more in that range were missed.

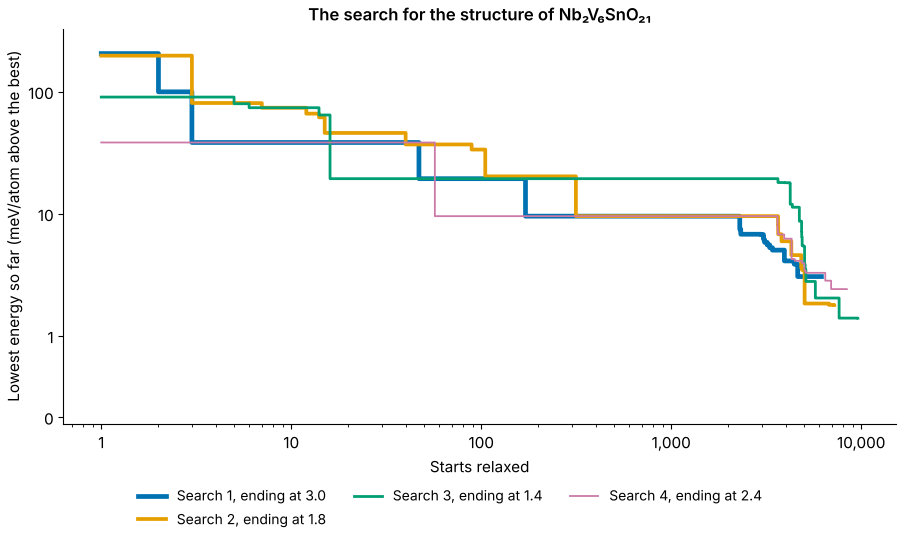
The lowest energy against the number of starts in 4 independent searches, which ended at 3.0, 1.8, 1.4 and 2.4 meV/atom above the lowest state. They were then merged, and 7,920 more starts, not shown, lowered it by 1.4 meV/atom. The energy axis is linear up to 1 meV/atom and logarithmic above.

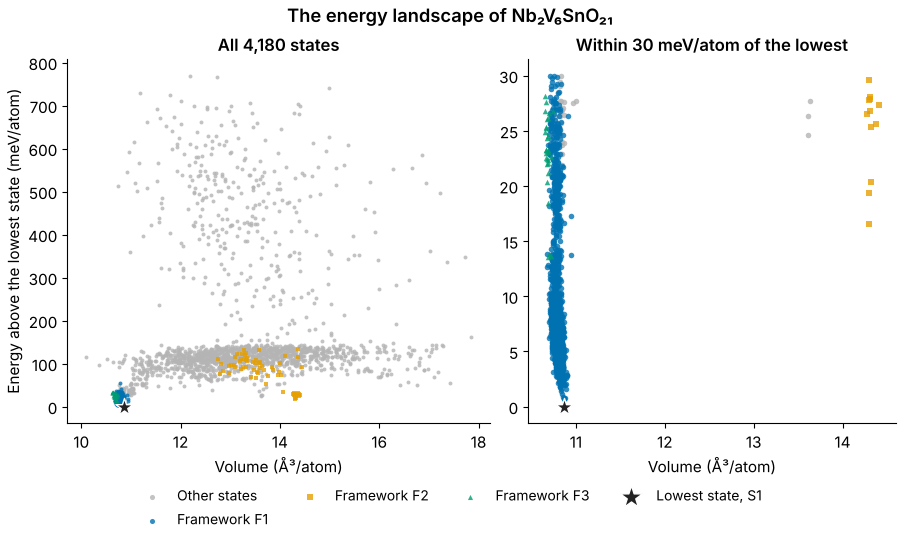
The energy and volume of the 4,180 states that the search relaxed fully, of which 2,501 lie within 30 meV/atom of the lowest. The lowest, S1, has space group P-1 and 10.87 Å³/atom. Only the lower starts were followed to the end, so high states are under-counted. A framework's colour marks any state that loosely matches its geometry, in a cell of any size.

## The low-lying structures

S1, with 60 atoms in the cell that was calculated:
P-1; a 7.260, b 8.828, c 10.851, α 75.0, β 78.4, γ 79.7
Nb 2i 0.285 0.693 0.940
Nb 2i 0.060 0.289 0.396
V 2i 0.614 0.716 0.274
V 2i 0.775 0.706 0.930
V 2i 0.704 0.023 0.665
V 2i 0.207 0.990 0.662
V 2i 0.430 0.676 0.601
V 2i 0.892 0.317 0.729
Sn 1a 0.000 0.000 0.000
Sn 1d 0.500 0.000 0.000
O 2i 0.997 0.348 0.070
O 2i 0.897 0.217 0.899
O 2i 0.225 0.092 0.029
O 2i 0.289 0.343 0.857
O 2i 0.836 0.089 0.147
O 2i 0.300 0.482 0.048
O 2i 0.372 0.495 0.613
O 2i 0.203 0.206 0.694
O 2i 0.665 0.355 0.735
O 2i 0.584 0.214 0.567
O 2i 0.896 0.081 0.695
O 2i 0.956 0.344 0.544
O 2i 0.517 0.091 0.803
O 2i 0.762 0.796 0.765
O 2i 0.663 0.653 0.593
O 2i 0.437 0.936 0.638
O 2i 0.958 0.498 0.721
O 2i 0.818 0.923 0.523
O 2i 0.854 0.210 0.362
O 2i 0.482 0.784 0.975
O 2i 0.386 0.651 0.787
Nb has 6 O at 1.78–2.20 Å; V has 4 or 5 O at 1.61–2.16 Å (uncounted ones from 2.20); Sn has 6 O at 2.01–2.06 Å.
Volume 10.87 Å³/atom. Energy 0.0 meV/atom.
By those neighbours, no two Nb share an anion; the V polyhedra share corners and edges with one another and form isolated groups and chains; the Sn polyhedra share corners with one another and form chains. All the bonds between cations and anions together form a three-dimensional network.

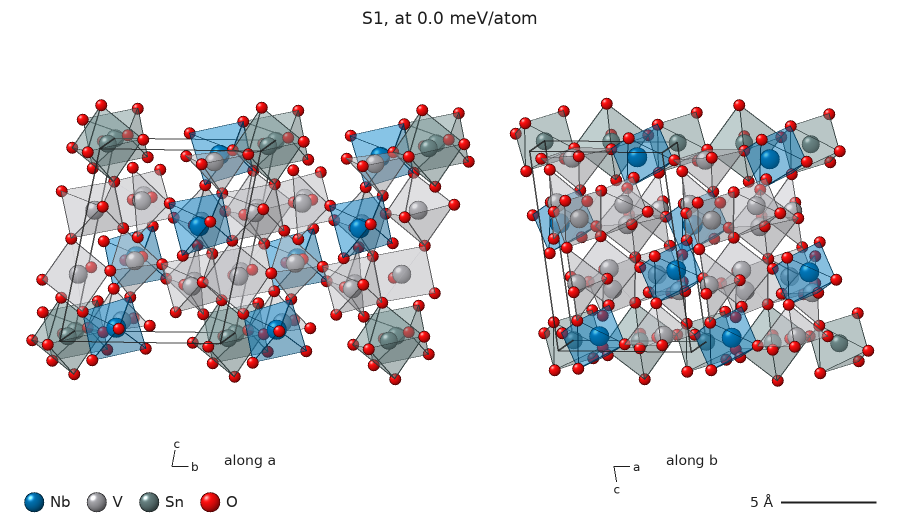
S1, at 0.0 meV/atom, seen along a (left) and along b (right), with its conventional cell outlined. Polyhedra are drawn round Nb, V and Sn.

S2, with 60 atoms in the cell that was calculated:
P1; a 7.273, b 8.804, c 10.838, α 75.3, β 78.4, γ 79.8
Nb 0.931 0.191 0.104
Nb 0.440 0.189 0.107
Nb 0.224 0.791 0.565
Nb 0.103 0.213 0.772
V 0.773 0.218 0.446
V 0.383 0.796 0.240
V 0.549 0.785 0.897
V 0.868 0.523 0.834
V 0.371 0.492 0.830
V 0.594 0.177 0.769
V 0.052 0.818 0.901
V 0.456 0.479 0.503
V 0.956 0.513 0.507
V 0.272 0.185 0.439
V 0.734 0.820 0.570
V 0.874 0.793 0.236
Sn 0.164 0.504 0.167
Sn 0.664 0.502 0.169
O 0.157 0.845 0.243
O 0.060 0.719 0.068
O 0.390 0.593 0.199
O 0.454 0.843 0.029
O 0.998 0.593 0.315
O 0.263 0.287 0.270
O 0.182 0.144 0.097
O 0.938 0.411 0.141
O 0.461 0.983 0.219
O 0.534 0.996 0.783
O 0.328 0.414 0.021
O 0.367 0.708 0.864
O 0.955 0.296 0.476
O 0.870 0.154 0.314
O 0.827 0.856 0.904
O 0.745 0.717 0.736
O 0.058 0.583 0.864
O 0.122 0.845 0.714
O 0.680 0.592 0.973
O 0.919 0.298 0.928
O 0.826 0.154 0.757
O 0.600 0.438 0.804
O 0.118 0.003 0.890
O 0.203 0.003 0.448
O 0.982 0.426 0.690
O 0.015 0.713 0.530
O 0.639 0.285 0.146
O 0.554 0.152 0.954
O 0.503 0.846 0.572
O 0.400 0.704 0.406
O 0.727 0.568 0.531
O 0.782 0.843 0.373
O 0.344 0.578 0.646
O 0.579 0.286 0.600
O 0.498 0.145 0.432
O 0.264 0.420 0.473
O 0.791 0.003 0.554
O 0.861 0.989 0.129
O 0.645 0.410 0.366
O 0.689 0.717 0.200
O 0.309 0.291 0.806
O 0.207 0.158 0.622
Nb has 6 O at 1.78–2.23 Å; V has 4 or 5 O at 1.61–2.19 Å (uncounted ones from 2.20); Sn has 6 O at 2.01–2.07 Å.
Volume 10.86 Å³/atom. Energy +0.7 meV/atom.
By those neighbours, the Nb polyhedra share corners with one another and form isolated groups and chains; the V polyhedra share corners and edges with one another and form isolated groups and sheets; the Sn polyhedra share corners with one another and form chains. All the bonds between cations and anions together form a three-dimensional network.

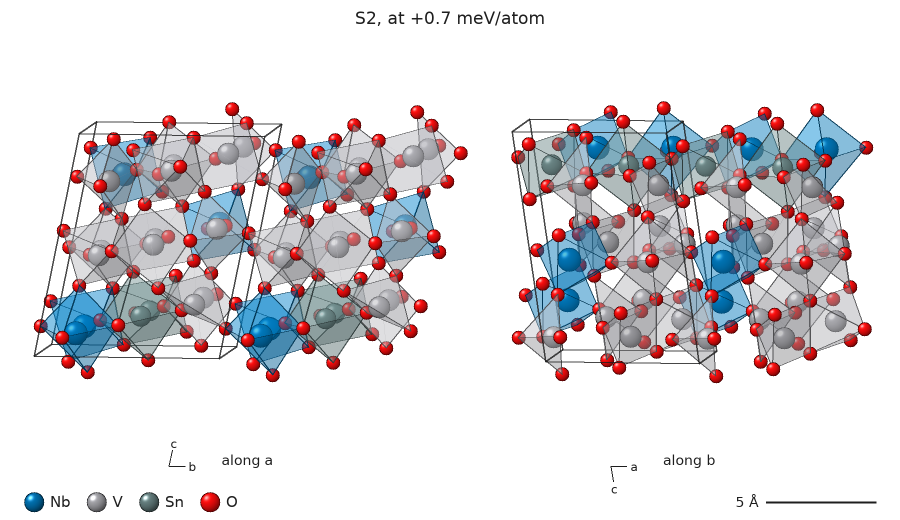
S2, at +0.7 meV/atom, seen along a (left) and along b (right), with its conventional cell outlined. Polyhedra are drawn round Nb, V and Sn.

S3, with 60 atoms in the cell that was calculated:
P1; a 7.267, b 8.814, c 10.860, α 75.0, β 78.4, γ 79.7
Nb 0.293 0.700 0.937
Nb 0.067 0.296 0.393
Nb 0.948 0.718 0.601
Nb 0.724 0.315 0.057
V 0.622 0.724 0.271
V 0.783 0.715 0.926
V 0.233 0.302 0.068
V 0.394 0.293 0.723
V 0.638 0.003 0.654
V 0.149 0.011 0.667
V 0.439 0.686 0.598
V 0.899 0.323 0.726
V 0.305 0.985 0.333
V 0.802 0.017 0.335
V 0.117 0.691 0.269
V 0.575 0.331 0.396
Sn 0.008 0.007 0.999
Sn 0.509 0.008 0.997
O 0.005 0.356 0.068
O 0.906 0.224 0.897
O 0.233 0.099 0.027
O 0.299 0.350 0.855
O 0.845 0.096 0.144
O 0.111 0.790 0.098
O 0.012 0.661 0.924
O 0.784 0.916 0.968
O 0.308 0.489 0.046
O 0.379 0.505 0.612
O 0.175 0.920 0.851
O 0.920 0.079 0.695
O 0.806 0.801 0.303
O 0.719 0.664 0.140
O 0.672 0.359 0.731
O 0.587 0.219 0.563
O 0.211 0.216 0.691
O 0.962 0.350 0.542
O 0.524 0.098 0.800
O 0.766 0.801 0.762
O 0.672 0.659 0.590
O 0.450 0.933 0.635
O 0.964 0.505 0.718
O 0.049 0.510 0.277
O 0.824 0.928 0.519
O 0.863 0.217 0.358
O 0.491 0.791 0.972
O 0.394 0.658 0.785
O 0.343 0.356 0.403
O 0.246 0.212 0.232
O 0.572 0.072 0.358
O 0.622 0.357 0.210
O 0.192 0.085 0.475
O 0.425 0.794 0.431
O 0.344 0.653 0.262
O 0.113 0.926 0.303
O 0.635 0.512 0.384
O 0.708 0.526 0.949
O 0.492 0.916 0.194
O 0.527 0.224 0.022
O 0.150 0.800 0.637
O 0.054 0.662 0.454
Nb has 6 O at 1.77–2.20 Å; V has 4 to 6 O at 1.61–2.17 Å (uncounted ones from 2.20); Sn has 6 O at 2.01–2.07 Å.
Volume 10.87 Å³/atom. Energy +0.8 meV/atom.
By those neighbours, no two Nb share an anion; the V polyhedra share corners and edges with one another and form isolated groups and chains; the Sn polyhedra share corners with one another and form chains. All the bonds between cations and anions together form a three-dimensional network.

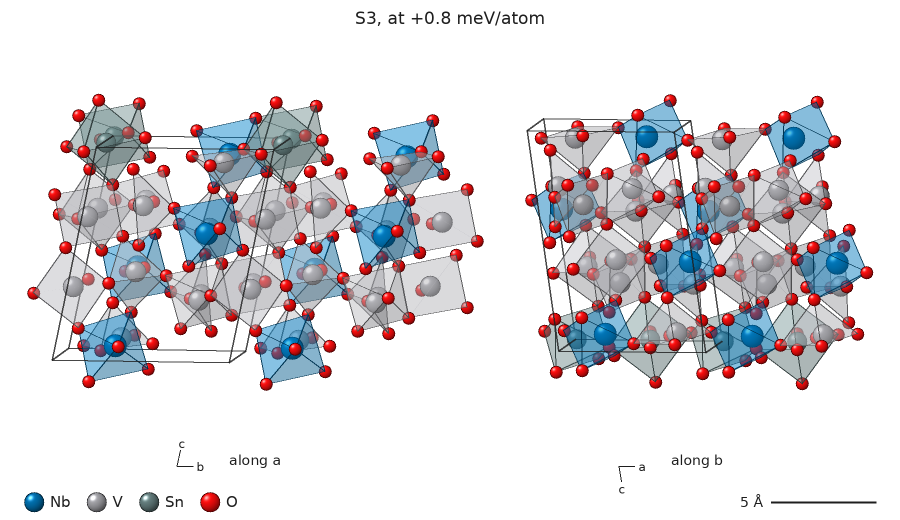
S3, at +0.8 meV/atom, seen along a (left) and along b (right), with its conventional cell outlined. Polyhedra are drawn round Nb, V and Sn.

S4, with 60 atoms in the cell that was calculated:
P-1; a 7.279, b 8.801, c 10.865, α 75.0, β 78.3, γ 79.6
Nb 2i 0.441 0.710 0.104
Nb 2i 0.215 0.308 0.560
V 2i 0.871 0.004 0.844
V 2i 0.359 0.996 0.830
V 2i 0.609 0.684 0.772
V 2i 0.066 0.321 0.898
V 2i 0.114 0.715 0.774
V 2i 0.275 0.707 0.428
Sn 1f 0.500 0.000 0.500
Sn 1b 0.000 0.000 0.500
O 2i 0.834 0.350 0.906
O 2i 0.742 0.206 0.736
O 2i 0.059 0.075 0.862
O 2i 0.114 0.350 0.712
O 2i 0.685 0.080 0.979
O 2i 0.921 0.789 0.935
O 2i 0.836 0.648 0.765
O 2i 0.589 0.928 0.802
O 2i 0.128 0.502 0.886
O 2i 0.201 0.518 0.452
O 2i 0.985 0.910 0.698
O 2i 0.018 0.217 0.525
O 2i 0.642 0.793 0.140
O 2i 0.549 0.657 0.956
O 2i 0.497 0.346 0.573
O 2i 0.398 0.217 0.399
O 2i 0.724 0.091 0.531
O 2i 0.790 0.343 0.358
O 2i 0.333 0.087 0.646
O 2i 0.703 0.209 0.193
O 2i 0.457 0.497 0.220
Nb has 6 O at 1.77–2.20 Å; V has 4 to 6 O at 1.61–2.17 Å (uncounted ones from 2.19); Sn has 6 O at 2.02–2.07 Å.
Volume 10.87 Å³/atom. Energy +0.8 meV/atom.
By those neighbours, no two Nb share an anion; the V polyhedra share corners and edges with one another and form isolated groups and chains; the Sn polyhedra share corners with one another and form chains. All the bonds between cations and anions together form a three-dimensional network.

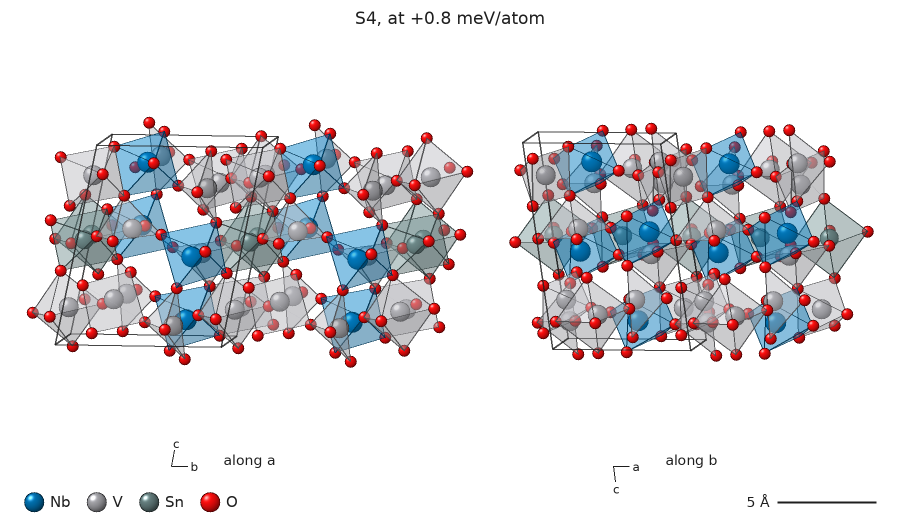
S4, at +0.8 meV/atom, seen along a (left) and along b (right), with its conventional cell outlined. Polyhedra are drawn round Nb, V and Sn.

S5, with 60 atoms in the cell that was calculated:
P1; a 7.270, b 8.790, c 10.849, α 75.3, β 78.5, γ 79.7
Nb 0.438 0.192 0.109
Nb 0.102 0.215 0.774
Nb 0.769 0.209 0.452
Nb 0.930 0.191 0.108
V 0.592 0.181 0.773
V 0.053 0.814 0.903
V 0.216 0.783 0.570
V 0.866 0.522 0.836
V 0.366 0.497 0.833
V 0.263 0.178 0.443
V 0.723 0.810 0.573
V 0.871 0.797 0.236
V 0.453 0.490 0.503
V 0.963 0.514 0.506
V 0.378 0.799 0.245
V 0.546 0.789 0.897
Sn 0.161 0.504 0.170
Sn 0.661 0.506 0.170
O 0.827 0.855 0.900
O 0.057 0.723 0.069
O 0.385 0.599 0.199
O 0.123 0.843 0.702
O 0.995 0.597 0.315
O 0.259 0.285 0.271
O 0.825 0.157 0.758
O 0.936 0.418 0.139
O 0.118 0.000 0.886
O 0.201 0.997 0.457
O 0.324 0.419 0.021
O 0.359 0.714 0.864
O 0.970 0.302 0.476
O 0.554 0.156 0.955
O 0.496 0.846 0.576
O 0.739 0.714 0.736
O 0.056 0.588 0.863
O 0.779 0.846 0.374
O 0.676 0.596 0.973
O 0.916 0.301 0.928
O 0.494 0.147 0.436
O 0.595 0.443 0.804
O 0.789 0.994 0.560
O 0.858 0.990 0.126
O 0.981 0.429 0.691
O 0.028 0.715 0.531
O 0.635 0.290 0.145
O 0.208 0.159 0.625
O 0.152 0.850 0.246
O 0.397 0.714 0.409
O 0.733 0.582 0.533
O 0.452 0.849 0.028
O 0.337 0.590 0.646
O 0.576 0.296 0.604
O 0.182 0.147 0.091
O 0.263 0.431 0.475
O 0.458 0.987 0.220
O 0.532 0.001 0.784
O 0.640 0.420 0.366
O 0.684 0.723 0.200
O 0.306 0.296 0.808
O 0.877 0.150 0.304
Nb has 6 O at 1.79–2.22 Å; V has 4 to 6 O at 1.62–2.18 Å (uncounted ones from 2.20); Sn has 6 O at 2.00–2.07 Å.
Volume 10.85 Å³/atom. Energy +0.9 meV/atom.
By those neighbours, the Nb polyhedra share corners with one another and form chains; the V polyhedra share corners and edges with one another and form sheets; the Sn polyhedra share corners with one another and form chains. All the bonds between cations and anions together form a three-dimensional network.

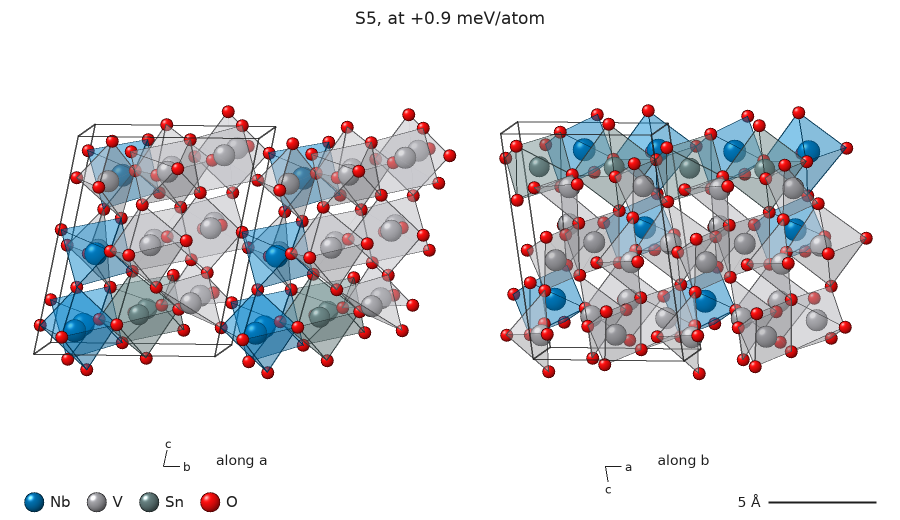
S5, at +0.9 meV/atom, seen along a (left) and along b (right), with its conventional cell outlined. Polyhedra are drawn round Nb, V and Sn.

S6, with 60 atoms in the cell that was calculated:
P1; a 7.248, b 8.825, c 10.847, α 75.1, β 78.3, γ 79.6
Nb 0.398 0.302 0.720
Nb 0.295 0.699 0.936
Nb 0.070 0.296 0.391
Nb 0.726 0.315 0.055
V 0.625 0.723 0.272
V 0.786 0.714 0.922
V 0.235 0.306 0.063
V 0.642 0.997 0.655
V 0.143 0.011 0.668
V 0.450 0.696 0.595
V 0.910 0.336 0.723
V 0.306 0.989 0.331
V 0.807 0.015 0.333
V 0.954 0.729 0.596
V 0.116 0.697 0.267
V 0.579 0.330 0.393
Sn 0.011 0.010 0.996
Sn 0.511 0.005 0.997
O 0.005 0.357 0.071
O 0.909 0.228 0.896
O 0.235 0.094 0.031
O 0.293 0.353 0.870
O 0.848 0.095 0.144
O 0.113 0.789 0.098
O 0.015 0.660 0.922
O 0.788 0.913 0.967
O 0.310 0.491 0.050
O 0.380 0.514 0.606
O 0.176 0.919 0.850
O 0.912 0.065 0.691
O 0.813 0.799 0.304
O 0.721 0.661 0.142
O 0.678 0.362 0.730
O 0.588 0.213 0.562
O 0.194 0.215 0.692
O 0.963 0.351 0.540
O 0.528 0.089 0.801
O 0.769 0.794 0.759
O 0.679 0.661 0.586
O 0.452 0.926 0.634
O 0.968 0.515 0.711
O 0.049 0.515 0.282
O 0.830 0.920 0.520
O 0.866 0.215 0.358
O 0.493 0.788 0.973
O 0.396 0.659 0.783
O 0.346 0.356 0.403
O 0.250 0.210 0.233
O 0.576 0.070 0.359
O 0.624 0.356 0.210
O 0.194 0.085 0.475
O 0.429 0.799 0.431
O 0.343 0.656 0.267
O 0.114 0.924 0.305
O 0.638 0.510 0.384
O 0.710 0.524 0.949
O 0.496 0.915 0.195
O 0.532 0.220 0.023
O 0.140 0.798 0.634
O 0.051 0.667 0.464
Nb has 6 O at 1.77–2.21 Å; V has 5 or 6 O at 1.62–2.18 Å (uncounted ones from 2.21); Sn has 6 O at 2.01–2.07 Å.
Volume 10.84 Å³/atom. Energy +1.2 meV/atom.
By those neighbours, no two Nb share an anion; the V polyhedra share corners and edges with one another and form sheets; the Sn polyhedra share corners with one another and form chains. All the bonds between cations and anions together form a three-dimensional network.

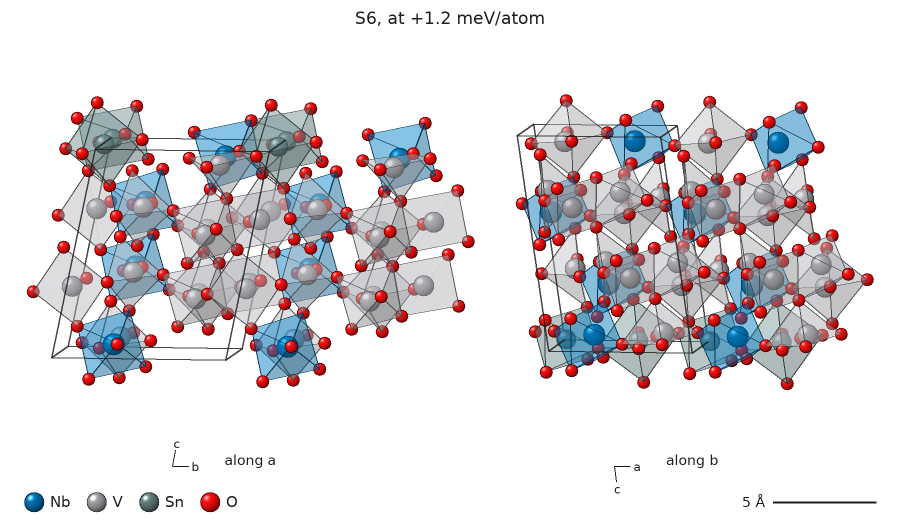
S6, at +1.2 meV/atom, seen along a (left) and along b (right), with its conventional cell outlined. Polyhedra are drawn round Nb, V and Sn.

S7, with 60 atoms in the cell that was calculated:
P1; a 7.263, b 10.184, c 10.365, α 110.0, β 104.2, γ 104.5
Nb 0.948 0.706 0.899
Nb 0.287 0.372 0.575
Nb 0.437 0.709 0.893
Nb 0.624 0.044 0.250
V 0.646 0.333 0.838
V 0.120 0.327 0.814
V 0.376 0.970 0.755
V 0.564 0.297 0.104
V 0.765 0.376 0.558
V 0.030 0.999 0.494
V 0.546 0.004 0.518
V 0.715 0.635 0.428
V 0.901 0.970 0.772
V 0.100 0.048 0.222
V 0.045 0.300 0.083
V 0.227 0.641 0.441
Sn 0.338 0.664 0.168
Sn 0.837 0.667 0.167
O 0.439 0.090 0.926
O 0.693 0.958 0.805
O 0.799 0.289 0.000
O 0.705 0.494 0.212
O 0.465 0.337 0.911
O 0.522 0.114 0.701
O 0.827 0.545 0.963
O 0.884 0.327 0.751
O 0.621 0.169 0.465
O 0.549 0.375 0.669
O 0.661 0.706 0.850
O 0.902 0.570 0.721
O 0.321 0.795 0.778
O 0.679 0.225 0.215
O 0.771 0.751 0.597
O 0.016 0.626 0.472
O 0.131 0.960 0.668
O 0.046 0.164 0.870
O 0.782 0.998 0.583
O 0.844 0.781 0.374
O 0.141 0.213 0.631
O 0.216 0.990 0.432
O 0.964 0.840 0.124
O 0.883 0.040 0.333
O 0.971 0.372 0.519
O 0.225 0.235 0.390
O 0.655 0.452 0.451
O 0.020 0.891 0.877
O 0.102 0.411 0.254
O 0.349 0.282 0.128
O 0.464 0.619 0.343
O 0.383 0.833 0.547
O 0.124 0.665 0.261
O 0.181 0.439 0.027
O 0.486 0.889 0.309
O 0.552 0.664 0.078
O 0.276 0.493 0.784
O 0.215 0.712 0.999
O 0.315 0.050 0.196
O 0.564 0.918 0.063
O 0.990 0.117 0.111
O 0.336 0.549 0.542
Nb has 6 O at 1.79–2.22 Å; V has 4 to 6 O at 1.62–2.18 Å (uncounted ones from 2.20); Sn has 6 O at 2.01–2.08 Å.
Volume 10.83 Å³/atom. Energy +1.4 meV/atom.
By those neighbours, the Nb polyhedra share corners with one another and form chains; the V polyhedra share corners and edges with one another and form a three-dimensional network; the Sn polyhedra share corners with one another and form chains. All the bonds between cations and anions together form a three-dimensional network.

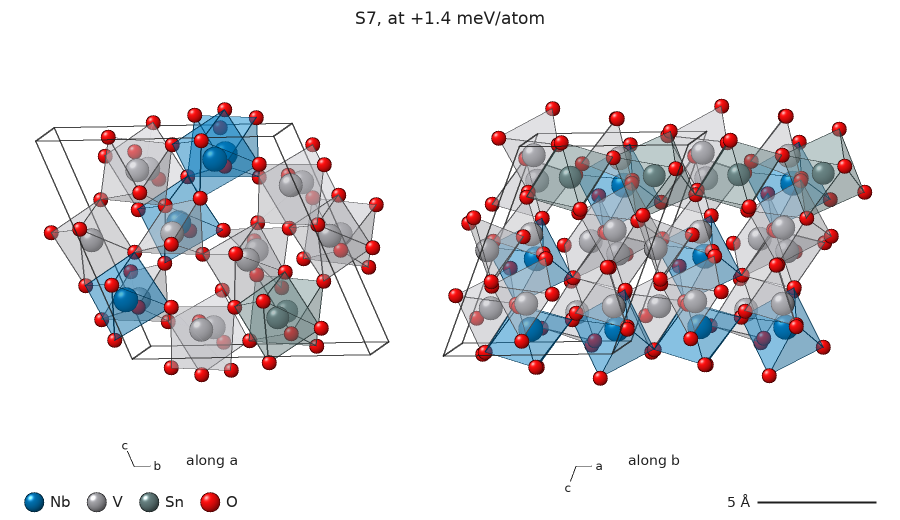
S7, at +1.4 meV/atom, seen along a (left) and along b (right), with its conventional cell outlined. Polyhedra are drawn round Nb, V and Sn.

S8, with 60 atoms in the cell that was calculated:
P1; a 7.284, b 8.786, c 10.871, α 75.3, β 78.4, γ 79.7
Nb 0.450 0.192 0.102
Nb 0.233 0.795 0.562
Nb 0.739 0.823 0.563
Nb 0.882 0.809 0.218
V 0.784 0.219 0.437
V 0.943 0.207 0.090
V 0.389 0.794 0.235
V 0.552 0.783 0.891
V 0.874 0.516 0.835
V 0.368 0.490 0.826
V 0.602 0.176 0.763
V 0.059 0.828 0.891
V 0.460 0.477 0.500
V 0.965 0.510 0.501
V 0.109 0.222 0.763
V 0.269 0.192 0.432
Sn 0.165 0.502 0.162
Sn 0.665 0.499 0.165
O 0.162 0.850 0.237
O 0.068 0.722 0.063
O 0.390 0.591 0.194
O 0.454 0.842 0.022
O 0.002 0.590 0.310
O 0.270 0.284 0.263
O 0.170 0.152 0.092
O 0.941 0.410 0.133
O 0.465 0.983 0.212
O 0.544 0.990 0.777
O 0.329 0.411 0.017
O 0.368 0.706 0.858
O 0.970 0.298 0.468
O 0.876 0.161 0.305
O 0.831 0.857 0.902
O 0.751 0.706 0.738
O 0.064 0.577 0.861
O 0.115 0.845 0.709
O 0.682 0.588 0.969
O 0.929 0.291 0.928
O 0.829 0.156 0.756
O 0.596 0.429 0.801
O 0.121 0.010 0.876
O 0.200 0.009 0.447
O 0.988 0.417 0.689
O 0.026 0.709 0.524
O 0.647 0.282 0.138
O 0.548 0.150 0.948
O 0.484 0.849 0.573
O 0.403 0.704 0.399
O 0.735 0.571 0.528
O 0.866 0.018 0.113
O 0.345 0.575 0.641
O 0.582 0.290 0.597
O 0.494 0.149 0.432
O 0.267 0.418 0.470
O 0.799 0.021 0.550
O 0.780 0.856 0.371
O 0.648 0.412 0.362
O 0.684 0.717 0.188
O 0.298 0.288 0.801
O 0.202 0.162 0.630
Nb has 5 or 6 O at 1.78–2.20 Å, not counting any longer bonds; V has 4 or 5 O at 1.61–2.19 Å (uncounted ones from 2.19); Sn has 6 O at 2.02–2.07 Å.
Volume 10.89 Å³/atom. Energy +1.6 meV/atom.
By those neighbours, the Nb polyhedra share corners with one another and form isolated groups and chains; the V polyhedra share corners and edges with one another and form sheets; the Sn polyhedra share corners with one another and form chains. All the bonds between cations and anions together form a three-dimensional network.

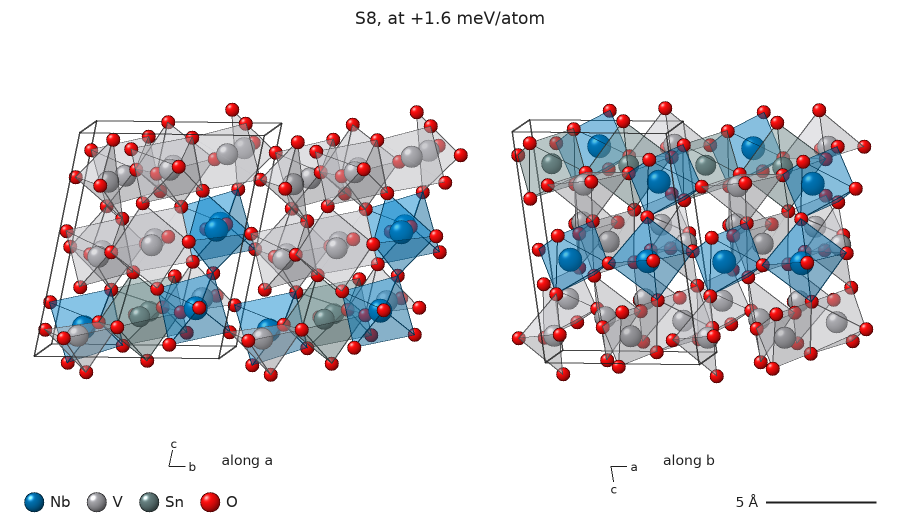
S8, at +1.6 meV/atom, seen along a (left) and along b (right), with its conventional cell outlined. Polyhedra are drawn round Nb, V and Sn.

S9, with 60 atoms in the cell that was calculated:
P1; a 7.177, b 8.787, c 10.930, α 75.6, β 78.7, γ 80.4
Nb 0.170 0.512 0.147
Nb 0.936 0.189 0.099
Nb 0.227 0.812 0.553
Nb 0.501 0.501 0.504
V 0.770 0.198 0.439
V 0.389 0.803 0.222
V 0.559 0.786 0.894
V 0.870 0.517 0.835
V 0.367 0.496 0.828
V 0.446 0.186 0.107
V 0.598 0.181 0.773
V 0.066 0.832 0.885
V 0.110 0.221 0.771
V 0.269 0.210 0.425
V 0.735 0.808 0.574
V 0.879 0.795 0.235
Sn 0.664 0.499 0.167
Sn 0.993 0.497 0.498
O 0.158 0.848 0.238
O 0.081 0.712 0.056
O 0.386 0.586 0.198
O 0.459 0.844 0.027
O 0.004 0.592 0.303
O 0.269 0.291 0.262
O 0.191 0.156 0.093
O 0.944 0.414 0.138
O 0.472 0.009 0.208
O 0.540 0.998 0.786
O 0.326 0.426 0.017
O 0.372 0.713 0.857
O 0.980 0.281 0.473
O 0.872 0.150 0.304
O 0.834 0.856 0.901
O 0.745 0.713 0.738
O 0.064 0.581 0.858
O 0.123 0.853 0.709
O 0.683 0.592 0.972
O 0.922 0.297 0.927
O 0.829 0.155 0.766
O 0.598 0.433 0.805
O 0.124 0.011 0.884
O 0.201 0.013 0.448
O 0.989 0.416 0.694
O 0.020 0.715 0.526
O 0.637 0.285 0.138
O 0.546 0.154 0.964
O 0.498 0.849 0.575
O 0.402 0.708 0.406
O 0.717 0.588 0.534
O 0.782 0.847 0.366
O 0.339 0.579 0.647
O 0.590 0.288 0.603
O 0.499 0.157 0.432
O 0.275 0.411 0.469
O 0.801 0.988 0.553
O 0.874 0.984 0.121
O 0.660 0.420 0.361
O 0.691 0.718 0.194
O 0.304 0.291 0.808
O 0.206 0.159 0.643
Nb has 6 O at 1.79–2.17 Å; V has 4 to 6 O at 1.61–2.18 Å (uncounted ones from 2.20); Sn has 6 O at 2.01–2.08 Å.
Volume 10.83 Å³/atom. Energy +1.6 meV/atom.
By those neighbours, the Nb polyhedra share corners and edges with one another and form isolated groups; the V polyhedra share corners and edges with one another and form a three-dimensional network; no two Sn share an anion. All the bonds between cations and anions together form a three-dimensional network.

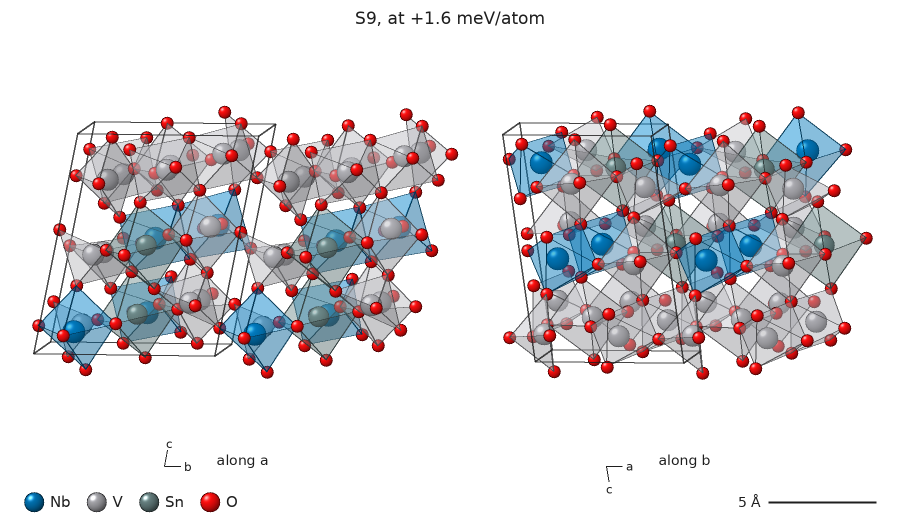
S9, at +1.6 meV/atom, seen along a (left) and along b (right), with its conventional cell outlined. Polyhedra are drawn round Nb, V and Sn.

S10, with 60 atoms in the cell that was calculated:
P1; a 7.247, b 10.190, c 10.378, α 110.0, β 104.2, γ 104.4
Nb 0.938 0.704 0.905
Nb 0.278 0.369 0.580
Nb 0.427 0.707 0.899
Nb 0.616 0.042 0.256
V 0.689 0.327 0.828
V 0.201 0.324 0.845
V 0.370 0.968 0.760
V 0.555 0.294 0.109
V 0.755 0.374 0.562
V 0.022 0.996 0.500
V 0.536 0.000 0.522
V 0.707 0.634 0.433
V 0.894 0.968 0.777
V 0.090 0.045 0.227
V 0.036 0.298 0.089
V 0.219 0.638 0.446
Sn 0.329 0.662 0.174
Sn 0.827 0.663 0.171
O 0.433 0.087 0.932
O 0.685 0.957 0.810
O 0.789 0.289 0.005
O 0.695 0.491 0.216
O 0.442 0.330 0.918
O 0.512 0.110 0.705
O 0.814 0.543 0.966
O 0.875 0.321 0.765
O 0.612 0.166 0.470
O 0.541 0.372 0.672
O 0.653 0.706 0.856
O 0.893 0.566 0.726
O 0.312 0.792 0.783
O 0.673 0.222 0.220
O 0.763 0.748 0.602
O 0.007 0.623 0.477
O 0.123 0.958 0.674
O 0.040 0.161 0.878
O 0.774 0.995 0.589
O 0.835 0.778 0.379
O 0.137 0.210 0.639
O 0.208 0.987 0.437
O 0.955 0.837 0.129
O 0.874 0.037 0.339
O 0.963 0.369 0.527
O 0.214 0.231 0.396
O 0.646 0.448 0.455
O 0.012 0.888 0.882
O 0.092 0.407 0.260
O 0.341 0.279 0.136
O 0.454 0.616 0.349
O 0.374 0.830 0.552
O 0.114 0.661 0.266
O 0.176 0.437 0.035
O 0.476 0.886 0.314
O 0.543 0.662 0.083
O 0.272 0.490 0.792
O 0.206 0.709 0.005
O 0.307 0.048 0.202
O 0.555 0.915 0.069
O 0.980 0.114 0.116
O 0.327 0.546 0.547
Nb has 6 O at 1.79–2.21 Å; V has 4 to 6 O at 1.62–2.19 Å (uncounted ones from 2.21); Sn has 6 O at 2.00–2.07 Å.
Volume 10.83 Å³/atom. Energy +1.7 meV/atom.
By those neighbours, the Nb polyhedra share corners with one another and form chains; the V polyhedra share corners and edges with one another and form a three-dimensional network; the Sn polyhedra share corners with one another and form chains. All the bonds between cations and anions together form a three-dimensional network.

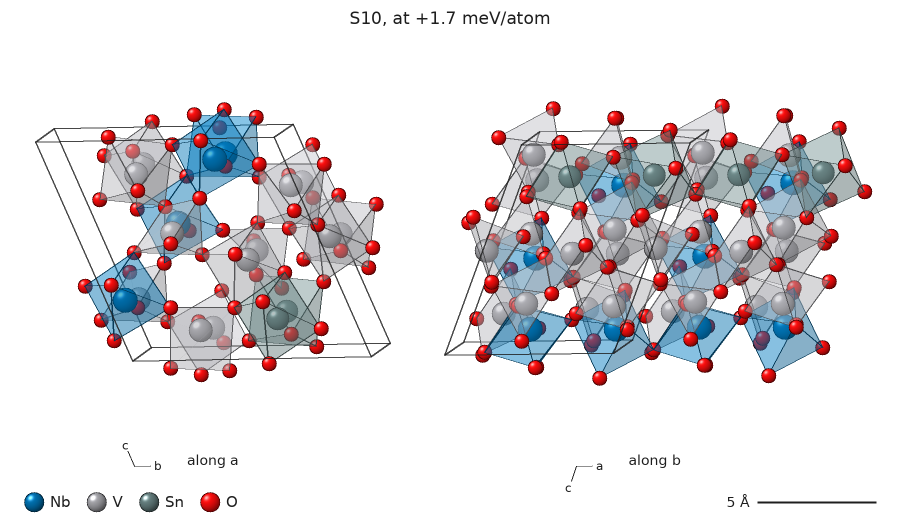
S10, at +1.7 meV/atom, seen along a (left) and along b (right), with its conventional cell outlined. Polyhedra are drawn round Nb, V and Sn.

S11, with 60 atoms in the cell that was calculated:
P1; a 7.220, b 8.778, c 10.887, α 75.5, β 78.5, γ 80.0
Nb 0.175 0.486 0.166
Nb 0.489 0.509 0.506
Nb 0.727 0.813 0.568
Nb 0.887 0.805 0.220
V 0.784 0.205 0.439
V 0.942 0.202 0.095
V 0.392 0.802 0.221
V 0.555 0.784 0.893
V 0.870 0.514 0.840
V 0.365 0.490 0.832
V 0.449 0.189 0.110
V 0.602 0.178 0.772
V 0.065 0.818 0.894
V 0.221 0.811 0.561
V 0.111 0.211 0.775
V 0.279 0.194 0.447
Sn 0.662 0.494 0.169
Sn 0.000 0.499 0.504
O 0.161 0.852 0.235
O 0.075 0.710 0.064
O 0.384 0.583 0.198
O 0.456 0.843 0.026
O 0.007 0.583 0.307
O 0.264 0.287 0.263
O 0.172 0.157 0.094
O 0.941 0.409 0.137
O 0.467 0.008 0.209
O 0.544 0.991 0.785
O 0.322 0.420 0.019
O 0.369 0.707 0.858
O 0.974 0.282 0.474
O 0.879 0.154 0.305
O 0.836 0.851 0.903
O 0.746 0.706 0.744
O 0.063 0.579 0.863
O 0.120 0.847 0.704
O 0.680 0.587 0.974
O 0.928 0.291 0.933
O 0.830 0.150 0.772
O 0.595 0.425 0.809
O 0.128 0.000 0.882
O 0.199 0.989 0.459
O 0.986 0.410 0.700
O 0.028 0.714 0.531
O 0.639 0.280 0.139
O 0.538 0.152 0.966
O 0.474 0.843 0.579
O 0.403 0.707 0.404
O 0.721 0.583 0.534
O 0.781 0.854 0.371
O 0.336 0.572 0.652
O 0.589 0.287 0.609
O 0.509 0.151 0.432
O 0.278 0.412 0.471
O 0.795 0.016 0.550
O 0.872 0.012 0.113
O 0.659 0.410 0.364
O 0.684 0.714 0.190
O 0.298 0.284 0.812
O 0.206 0.154 0.642
Nb has 6 O at 1.79–2.20 Å; V has 4 to 6 O at 1.62–2.19 Å (uncounted ones from 2.19); Sn has 6 O at 2.01–2.08 Å.
Volume 10.82 Å³/atom. Energy +1.8 meV/atom.
By those neighbours, the Nb polyhedra share corners and edges with one another and form isolated groups; the V polyhedra share corners and edges with one another and form a three-dimensional network; no two Sn share an anion. All the bonds between cations and anions together form a three-dimensional network.

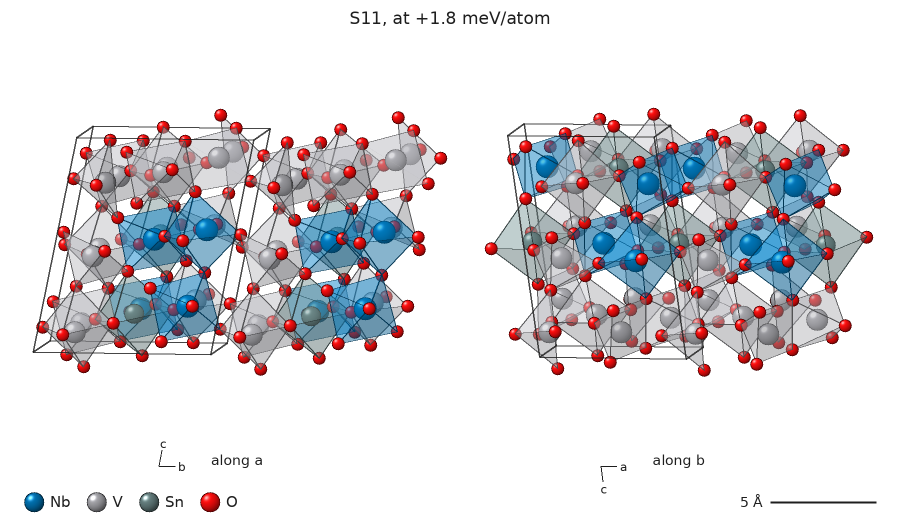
S11, at +1.8 meV/atom, seen along a (left) and along b (right), with its conventional cell outlined. Polyhedra are drawn round Nb, V and Sn.

S12, with 60 atoms in the cell that was calculated:
P1; a 7.219, b 8.778, c 10.885, α 75.5, β 78.6, γ 80.1
Nb 0.177 0.491 0.160
Nb 0.779 0.194 0.448
Nb 0.939 0.187 0.101
Nb 0.491 0.515 0.500
V 0.387 0.806 0.220
V 0.558 0.789 0.893
V 0.874 0.515 0.835
V 0.368 0.497 0.828
V 0.445 0.188 0.108
V 0.602 0.182 0.774
V 0.065 0.821 0.895
V 0.218 0.811 0.558
V 0.114 0.215 0.774
V 0.275 0.198 0.446
V 0.725 0.797 0.573
V 0.882 0.795 0.229
Sn 0.665 0.501 0.165
Sn 0.004 0.506 0.499
O 0.157 0.849 0.235
O 0.078 0.713 0.058
O 0.388 0.589 0.196
O 0.459 0.846 0.026
O 0.007 0.590 0.303
O 0.264 0.293 0.263
O 0.192 0.156 0.090
O 0.944 0.417 0.135
O 0.469 0.011 0.209
O 0.542 0.999 0.785
O 0.325 0.429 0.015
O 0.372 0.714 0.855
O 0.983 0.286 0.477
O 0.885 0.147 0.297
O 0.837 0.853 0.897
O 0.742 0.711 0.735
O 0.065 0.585 0.857
O 0.129 0.850 0.701
O 0.683 0.593 0.969
O 0.925 0.298 0.924
O 0.832 0.153 0.766
O 0.597 0.431 0.804
O 0.125 0.008 0.882
O 0.202 0.992 0.458
O 0.990 0.415 0.694
O 0.026 0.721 0.529
O 0.637 0.286 0.137
O 0.546 0.156 0.964
O 0.495 0.842 0.576
O 0.403 0.713 0.404
O 0.725 0.591 0.531
O 0.787 0.846 0.363
O 0.341 0.581 0.647
O 0.593 0.291 0.604
O 0.506 0.149 0.433
O 0.282 0.417 0.468
O 0.796 0.988 0.555
O 0.872 0.984 0.117
O 0.659 0.417 0.361
O 0.692 0.718 0.193
O 0.302 0.291 0.809
O 0.210 0.158 0.641
Nb has 6 O at 1.79–2.20 Å; V has 4 to 6 O at 1.62–2.19 Å (uncounted ones from 2.19); Sn has 6 O at 2.01–2.07 Å.
Volume 10.82 Å³/atom. Energy +1.8 meV/atom.
By those neighbours, the Nb polyhedra share corners and edges with one another and form isolated groups; the V polyhedra share corners and edges with one another and form a three-dimensional network; no two Sn share an anion. All the bonds between cations and anions together form a three-dimensional network.

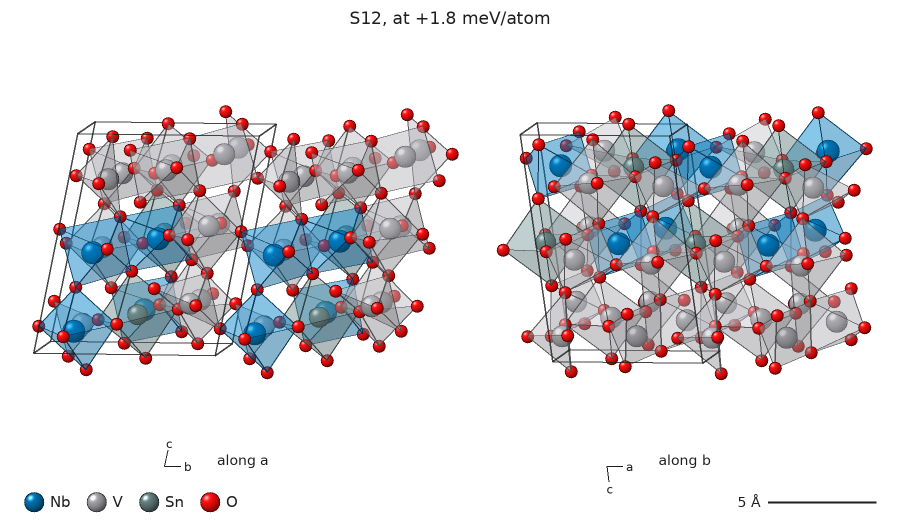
S12, at +1.8 meV/atom, seen along a (left) and along b (right), with its conventional cell outlined. Polyhedra are drawn round Nb, V and Sn.

S13, with 60 atoms in the cell that was calculated:
P1; a 7.270, b 8.788, c 10.877, α 75.3, β 78.5, γ 79.7
Nb 0.293 0.699 0.936
Nb 0.076 0.302 0.397
Nb 0.582 0.331 0.398
Nb 0.726 0.318 0.052
V 0.628 0.727 0.271
V 0.785 0.717 0.924
V 0.233 0.302 0.071
V 0.393 0.292 0.726
V 0.637 0.996 0.660
V 0.145 0.010 0.669
V 0.445 0.684 0.599
V 0.902 0.337 0.726
V 0.304 0.985 0.336
V 0.809 0.018 0.334
V 0.951 0.729 0.597
V 0.113 0.700 0.267
Sn 0.009 0.010 0.997
Sn 0.508 0.007 0.999
O 0.005 0.358 0.071
O 0.911 0.229 0.898
O 0.233 0.099 0.030
O 0.297 0.351 0.858
O 0.845 0.098 0.145
O 0.113 0.791 0.098
O 0.013 0.662 0.924
O 0.785 0.918 0.967
O 0.308 0.491 0.047
O 0.385 0.499 0.612
O 0.175 0.921 0.852
O 0.917 0.072 0.696
O 0.814 0.805 0.302
O 0.720 0.668 0.140
O 0.673 0.361 0.736
O 0.590 0.212 0.572
O 0.207 0.217 0.693
O 0.956 0.351 0.545
O 0.521 0.094 0.803
O 0.769 0.798 0.762
O 0.673 0.660 0.590
O 0.449 0.928 0.637
O 0.962 0.519 0.711
O 0.043 0.518 0.282
O 0.827 0.922 0.523
O 0.870 0.216 0.358
O 0.491 0.790 0.972
O 0.391 0.657 0.784
O 0.327 0.359 0.407
O 0.247 0.212 0.234
O 0.578 0.079 0.362
O 0.623 0.363 0.205
O 0.191 0.083 0.477
O 0.426 0.798 0.432
O 0.338 0.657 0.267
O 0.111 0.926 0.306
O 0.642 0.529 0.384
O 0.709 0.526 0.947
O 0.492 0.919 0.196
O 0.528 0.225 0.022
O 0.138 0.798 0.636
O 0.047 0.669 0.465
Nb has 5 or 6 O at 1.78–2.21 Å, not counting any longer bonds; V has 4 to 6 O at 1.61–2.18 Å (uncounted ones from 2.20); Sn has 6 O at 2.02–2.07 Å.
Volume 10.88 Å³/atom. Energy +1.9 meV/atom.
By those neighbours, the Nb polyhedra share corners with one another and form isolated groups and chains; the V polyhedra share corners and edges with one another and form sheets; the Sn polyhedra share corners with one another and form chains. All the bonds between cations and anions together form a three-dimensional network.

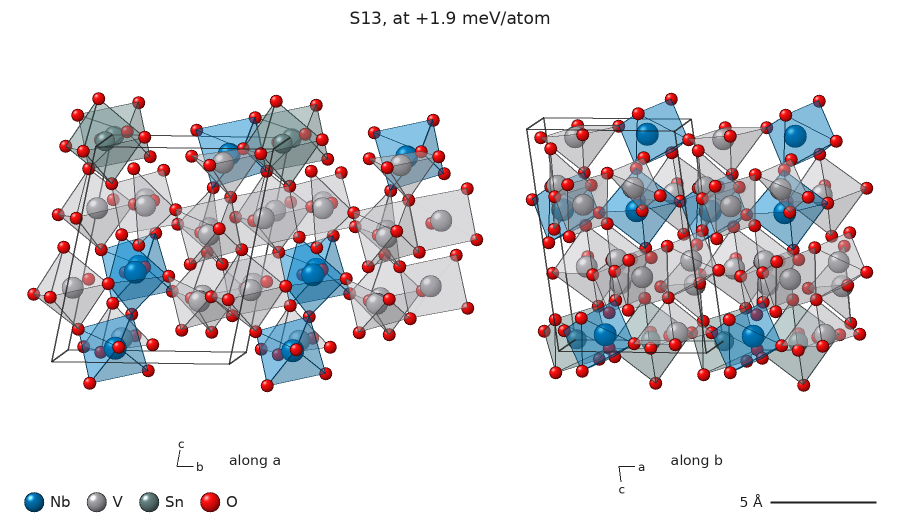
S13, at +1.9 meV/atom, seen along a (left) and along b (right), with its conventional cell outlined. Polyhedra are drawn round Nb, V and Sn.

S14, with 60 atoms in the cell that was calculated:
P1; a 7.289, b 8.790, c 10.837, α 75.3, β 78.4, γ 79.7
Nb 0.768 0.204 0.445
Nb 0.928 0.187 0.097
Nb 0.435 0.187 0.103
Nb 0.217 0.790 0.561
V 0.378 0.795 0.235
V 0.544 0.786 0.891
V 0.867 0.515 0.831
V 0.360 0.491 0.827
V 0.593 0.176 0.766
V 0.048 0.829 0.894
V 0.452 0.482 0.497
V 0.957 0.509 0.501
V 0.102 0.222 0.766
V 0.259 0.192 0.434
V 0.725 0.804 0.567
V 0.868 0.792 0.229
Sn 0.157 0.505 0.159
Sn 0.659 0.501 0.162
O 0.153 0.846 0.239
O 0.057 0.723 0.062
O 0.384 0.592 0.193
O 0.449 0.843 0.024
O 0.993 0.591 0.309
O 0.259 0.286 0.266
O 0.180 0.143 0.089
O 0.934 0.412 0.133
O 0.456 0.982 0.215
O 0.531 0.993 0.779
O 0.322 0.413 0.016
O 0.361 0.707 0.859
O 0.969 0.296 0.471
O 0.871 0.146 0.297
O 0.822 0.855 0.897
O 0.737 0.707 0.729
O 0.055 0.579 0.857
O 0.116 0.846 0.710
O 0.675 0.590 0.966
O 0.913 0.295 0.920
O 0.821 0.153 0.750
O 0.587 0.429 0.798
O 0.107 0.013 0.879
O 0.191 0.010 0.449
O 0.981 0.418 0.686
O 0.015 0.709 0.525
O 0.633 0.284 0.138
O 0.549 0.149 0.949
O 0.496 0.843 0.567
O 0.395 0.705 0.401
O 0.726 0.571 0.527
O 0.777 0.840 0.367
O 0.338 0.579 0.641
O 0.572 0.290 0.597
O 0.486 0.147 0.434
O 0.261 0.421 0.470
O 0.789 0.988 0.554
O 0.856 0.986 0.120
O 0.639 0.414 0.359
O 0.683 0.717 0.193
O 0.289 0.290 0.803
O 0.198 0.163 0.632
Nb has 6 O at 1.78–2.24 Å; V has 4 to 6 O at 1.62–2.18 Å (uncounted ones from 2.19); Sn has 6 O at 2.01–2.08 Å.
Volume 10.87 Å³/atom. Energy +2.0 meV/atom.
By those neighbours, the Nb polyhedra share corners with one another and form isolated groups and chains; the V polyhedra share corners and edges with one another and form a three-dimensional network; the Sn polyhedra share corners with one another and form chains. All the bonds between cations and anions together form a three-dimensional network.

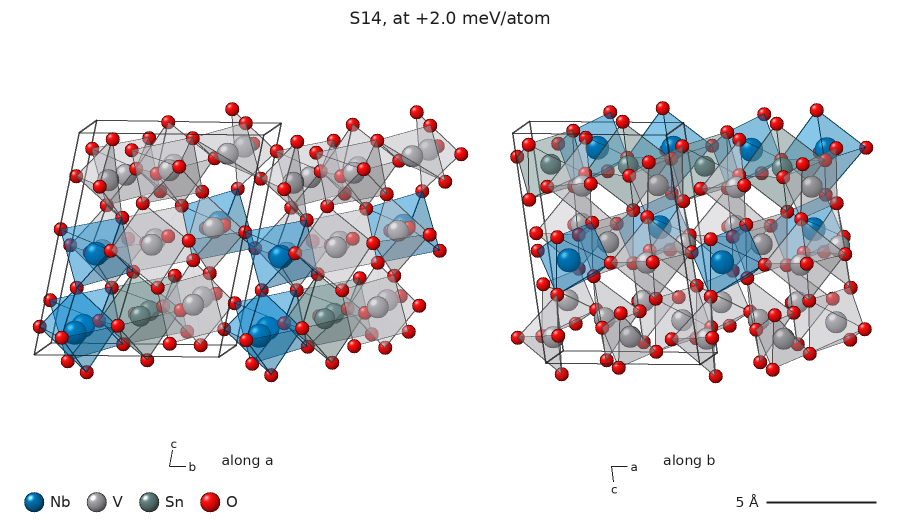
S14, at +2.0 meV/atom, seen along a (left) and along b (right), with its conventional cell outlined. Polyhedra are drawn round Nb, V and Sn.

S15, with 60 atoms in the cell that was calculated:
P1; a 7.263, b 10.173, c 10.386, α 110.2, β 104.0, γ 104.5
Nb 0.373 0.949 0.758
Nb 0.701 0.617 0.432
Nb 0.275 0.362 0.579
Nb 0.035 0.282 0.089
V 0.683 0.320 0.825
V 0.205 0.320 0.847
V 0.558 0.276 0.111
V 0.751 0.353 0.565
V 0.948 0.690 0.912
V 0.961 0.994 0.516
V 0.442 0.991 0.491
V 0.899 0.948 0.781
V 0.099 0.030 0.230
V 0.211 0.618 0.436
V 0.439 0.690 0.902
V 0.616 0.024 0.251
Sn 0.321 0.659 0.169
Sn 0.824 0.657 0.170
O 0.437 0.085 0.944
O 0.686 0.949 0.810
O 0.776 0.284 0.999
O 0.696 0.484 0.214
O 0.443 0.328 0.913
O 0.509 0.106 0.699
O 0.817 0.543 0.962
O 0.868 0.320 0.755
O 0.608 0.160 0.464
O 0.539 0.368 0.672
O 0.647 0.701 0.867
O 0.893 0.574 0.742
O 0.325 0.773 0.796
O 0.671 0.206 0.222
O 0.773 0.998 0.577
O 0.007 0.612 0.477
O 0.109 0.947 0.670
O 0.044 0.154 0.875
O 0.764 0.753 0.615
O 0.837 0.776 0.376
O 0.139 0.208 0.639
O 0.206 0.989 0.422
O 0.955 0.830 0.127
O 0.857 0.032 0.338
O 0.967 0.368 0.536
O 0.209 0.227 0.396
O 0.639 0.433 0.460
O 0.006 0.873 0.888
O 0.094 0.414 0.273
O 0.345 0.274 0.140
O 0.441 0.612 0.339
O 0.366 0.823 0.542
O 0.109 0.661 0.261
O 0.176 0.435 0.029
O 0.475 0.884 0.306
O 0.538 0.660 0.078
O 0.282 0.493 0.795
O 0.198 0.707 0.996
O 0.309 0.039 0.200
O 0.561 0.912 0.081
O 0.976 0.098 0.117
O 0.332 0.545 0.546
Nb has 6 O at 1.78–2.22 Å; V has 5 or 6 O at 1.62–2.18 Å (uncounted ones from 2.22); Sn has 6 O at 2.00–2.07 Å.
Volume 10.83 Å³/atom. Energy +2.0 meV/atom.
By those neighbours, no two Nb share an anion; the V polyhedra share corners and edges with one another and form a three-dimensional network; the Sn polyhedra share corners with one another and form chains. All the bonds between cations and anions together form a three-dimensional network.

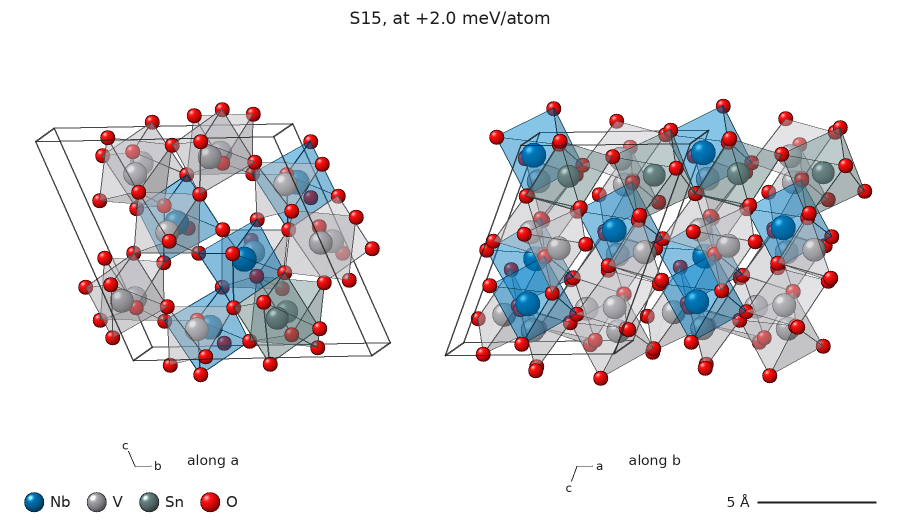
S15, at +2.0 meV/atom, seen along a (left) and along b (right), with its conventional cell outlined. Polyhedra are drawn round Nb, V and Sn.

S16, with 60 atoms in the cell that was calculated:
P1; a 7.282, b 10.171, c 10.392, α 110.1, β 104.3, γ 104.3
Nb 0.381 0.969 0.756
Nb 0.950 0.707 0.901
Nb 0.285 0.371 0.573
Nb 0.441 0.703 0.899
V 0.646 0.336 0.839
V 0.121 0.328 0.816
V 0.568 0.290 0.114
V 0.764 0.374 0.555
V 0.022 0.000 0.492
V 0.546 0.007 0.513
V 0.714 0.634 0.425
V 0.904 0.970 0.770
V 0.104 0.046 0.220
V 0.047 0.301 0.086
V 0.227 0.638 0.439
V 0.625 0.038 0.252
Sn 0.339 0.666 0.170
Sn 0.840 0.664 0.169
O 0.452 0.102 0.942
O 0.691 0.957 0.801
O 0.804 0.293 0.003
O 0.711 0.493 0.214
O 0.464 0.342 0.906
O 0.526 0.120 0.697
O 0.830 0.548 0.964
O 0.888 0.330 0.751
O 0.619 0.169 0.461
O 0.548 0.377 0.667
O 0.665 0.712 0.855
O 0.899 0.571 0.722
O 0.317 0.788 0.784
O 0.677 0.217 0.225
O 0.770 0.751 0.595
O 0.019 0.627 0.473
O 0.117 0.961 0.663
O 0.046 0.164 0.870
O 0.779 0.000 0.580
O 0.841 0.781 0.373
O 0.140 0.214 0.630
O 0.202 0.991 0.423
O 0.962 0.840 0.124
O 0.864 0.043 0.333
O 0.972 0.375 0.522
O 0.219 0.234 0.389
O 0.655 0.453 0.451
O 0.021 0.893 0.875
O 0.105 0.414 0.257
O 0.354 0.285 0.136
O 0.464 0.620 0.342
O 0.382 0.835 0.543
O 0.126 0.668 0.262
O 0.184 0.440 0.028
O 0.487 0.893 0.306
O 0.555 0.667 0.080
O 0.279 0.494 0.785
O 0.218 0.715 0.001
O 0.315 0.048 0.195
O 0.568 0.926 0.079
O 0.993 0.118 0.110
O 0.337 0.551 0.542
Nb has 6 O at 1.77–2.23 Å; V has 4 to 6 O at 1.62–2.18 Å (uncounted ones from 2.20); Sn has 6 O at 2.01–2.07 Å.
Volume 10.87 Å³/atom. Energy +2.0 meV/atom.
By those neighbours, the Nb polyhedra share corners with one another and form chains; the V polyhedra share corners and edges with one another and form a three-dimensional network; the Sn polyhedra share corners with one another and form chains. All the bonds between cations and anions together form a three-dimensional network.

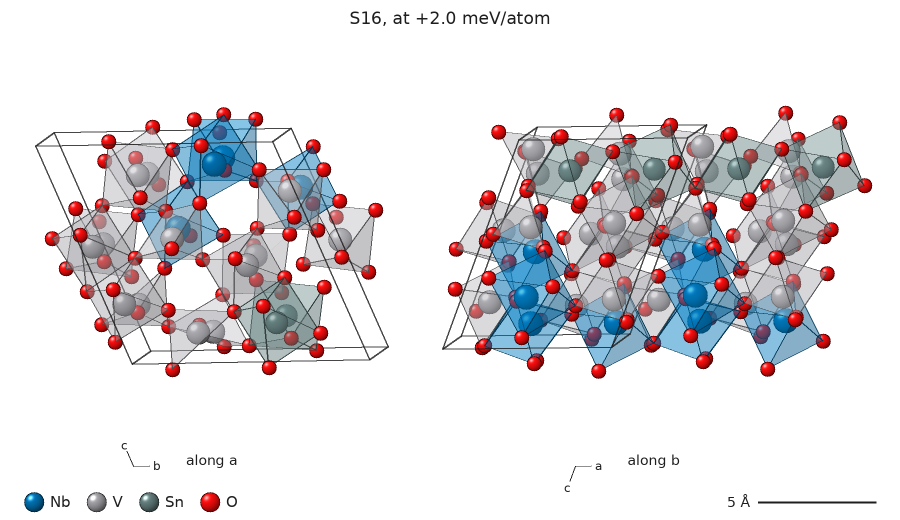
S16, at +2.0 meV/atom, seen along a (left) and along b (right), with its conventional cell outlined. Polyhedra are drawn round Nb, V and Sn.

S2300, with 60 atoms in the cell that was calculated:
P1; a 7.165, b 10.219, c 10.462, α 110.7, β 104.7, γ 103.1
Nb 0.585 0.413 0.913
Nb 0.429 0.093 0.576
Nb 0.769 0.738 0.254
Nb 0.281 0.741 0.258
V 0.296 0.031 0.817
V 0.812 0.047 0.858
V 0.677 0.496 0.678
V 0.809 0.810 0.003
V 0.695 0.717 0.524
V 0.181 0.703 0.515
V 0.038 0.128 0.326
V 0.146 0.454 0.647
V 0.967 0.366 0.178
V 0.456 0.347 0.158
V 0.302 0.790 0.988
V 0.544 0.136 0.322
Sn 0.915 0.087 0.582
Sn 0.087 0.417 0.920
O 0.358 0.172 0.022
O 0.596 0.034 0.887
O 0.716 0.372 0.079
O 0.961 0.247 0.965
O 0.704 0.086 0.676
O 0.431 0.197 0.782
O 0.737 0.635 0.051
O 0.800 0.418 0.836
O 0.547 0.257 0.551
O 0.463 0.464 0.753
O 0.908 0.462 0.613
O 0.808 0.665 0.812
O 0.232 0.864 0.874
O 0.927 0.972 0.963
O 0.703 0.838 0.681
O 0.933 0.711 0.560
O 0.056 0.041 0.757
O 0.300 0.917 0.630
O 0.049 0.753 0.338
O 0.765 0.865 0.447
O 0.083 0.305 0.719
O 0.139 0.082 0.498
O 0.876 0.918 0.209
O 0.792 0.132 0.411
O 0.247 0.133 0.289
O 0.141 0.337 0.489
O 0.572 0.535 0.537
O 0.271 0.637 0.633
O 0.028 0.498 0.346
O 0.265 0.369 0.213
O 0.392 0.706 0.420
O 0.639 0.580 0.287
O 0.378 0.422 0.005
O 0.106 0.538 0.125
O 0.410 0.967 0.383
O 0.470 0.751 0.164
O 0.210 0.594 0.874
O 0.133 0.795 0.082
O 0.570 0.803 0.951
O 0.480 0.009 0.155
O 0.907 0.208 0.198
O 0.601 0.298 0.302
Nb has 6 O at 1.84–2.19 Å; V has 5 or 6 O at 1.64–2.16 Å (uncounted ones from 2.22); Sn has 6 O at 2.00–2.12 Å.
Volume 10.82 Å³/atom. Energy +21.2 meV/atom.
By those neighbours, the Nb polyhedra share corners with one another and form sheets; the V polyhedra share corners with one another and form sheets; the Sn polyhedra share corners with one another and form isolated groups. All the bonds between cations and anions together form a three-dimensional network.

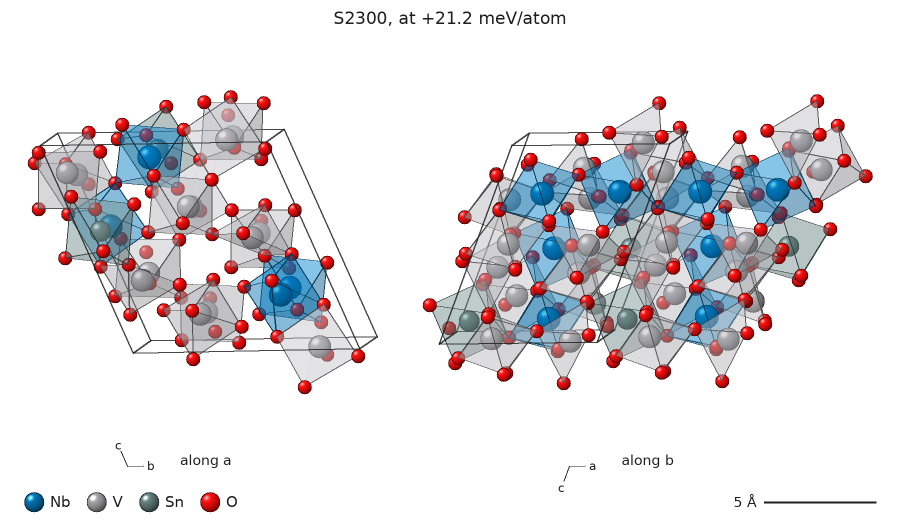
S2300, at +21.2 meV/atom, seen along a (left) and along b (right), with its conventional cell outlined. Polyhedra are drawn round Nb, V and Sn.

S2319, with 60 atoms in the cell that was calculated:
P1; a 7.174, b 10.241, c 10.451, α 110.8, β 104.6, γ 103.1
Nb 0.847 0.689 0.168
Nb 0.005 0.004 0.511
Nb 0.154 0.322 0.838
Nb 0.329 0.674 0.162
V 0.737 0.364 0.575
V 0.933 0.703 0.901
V 0.432 0.934 0.752
V 0.525 0.254 0.068
V 0.135 0.077 0.263
V 0.245 0.404 0.587
V 0.698 0.588 0.385
V 0.906 0.919 0.739
V 0.445 0.709 0.909
V 0.624 0.050 0.238
V 0.037 0.281 0.092
V 0.216 0.620 0.422
Sn 0.491 0.999 0.498
Sn 0.658 0.331 0.832
O 0.654 0.716 0.870
O 0.895 0.587 0.735
O 0.290 0.499 0.789
O 0.539 0.378 0.660
O 0.824 0.553 0.973
O 0.881 0.335 0.742
O 0.445 0.337 0.926
O 0.504 0.112 0.701
O 0.790 0.285 0.005
O 0.033 0.160 0.864
O 0.427 0.081 0.931
O 0.677 0.949 0.804
O 0.321 0.789 0.783
O 0.676 0.212 0.215
O 0.998 0.385 0.531
O 0.234 0.250 0.399
O 0.626 0.176 0.455
O 0.868 0.048 0.334
O 0.152 0.217 0.635
O 0.202 0.996 0.408
O 0.781 0.000 0.576
O 0.846 0.778 0.365
O 0.120 0.952 0.662
O 0.376 0.829 0.548
O 0.777 0.752 0.602
O 0.009 0.615 0.462
O 0.648 0.458 0.445
O 0.016 0.885 0.879
O 0.325 0.053 0.207
O 0.562 0.922 0.070
O 0.954 0.843 0.129
O 0.211 0.711 0.002
O 0.483 0.885 0.293
O 0.550 0.662 0.084
O 0.122 0.672 0.254
O 0.175 0.450 0.034
O 0.460 0.621 0.331
O 0.703 0.495 0.213
O 0.106 0.409 0.261
O 0.333 0.278 0.123
O 0.985 0.121 0.116
O 0.349 0.547 0.553
Nb has 6 O at 1.82–2.29 Å; V has 5 or 6 O at 1.62–2.17 Å (uncounted ones from 2.20); Sn has 6 O at 1.99–2.11 Å; Nb–V contacts of 2.99 Å.
Volume 10.84 Å³/atom. Energy +21.9 meV/atom.
By those neighbours, the Nb polyhedra share corners with one another and form sheets; the V polyhedra share corners with one another and form sheets; the Sn polyhedra share corners with one another and form isolated groups. All the bonds between cations and anions together form a three-dimensional network.

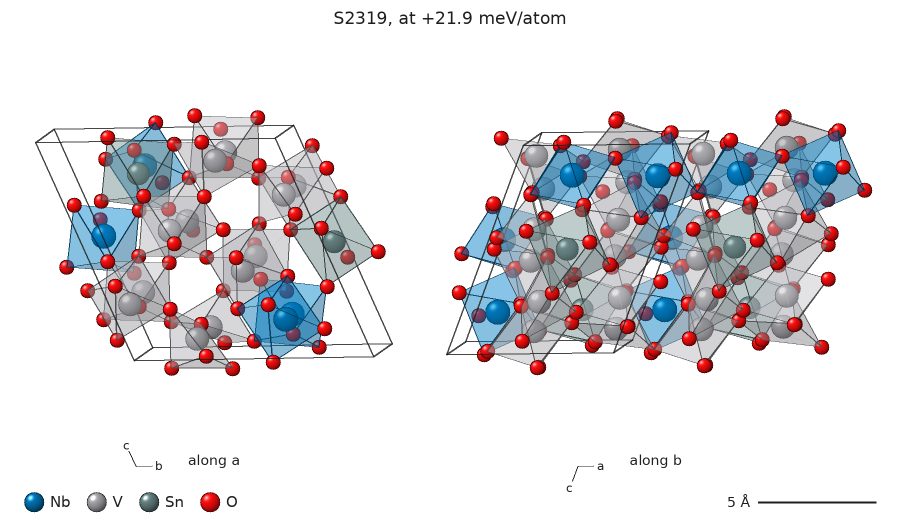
S2319, at +21.9 meV/atom, seen along a (left) and along b (right), with its conventional cell outlined. Polyhedra are drawn round Nb, V and Sn.

S2389, with 60 atoms in the cell that was calculated:
P1; a 9.370, b 9.679, c 10.552, α 87.2, β 67.3, γ 68.5
Nb 0.491 0.666 0.164
Nb 0.522 0.002 0.496
Nb 0.112 0.140 0.813
Nb 0.882 0.196 0.521
V 0.388 0.049 0.230
V 0.882 0.543 0.851
V 0.615 0.283 0.100
V 0.118 0.797 0.486
V 0.390 0.385 0.564
V 0.895 0.860 0.177
V 0.614 0.621 0.439
V 0.490 0.335 0.836
V 0.998 0.837 0.832
V 0.384 0.717 0.890
V 0.610 0.954 0.779
V 0.115 0.471 0.149
Sn 0.001 0.167 0.165
Sn 0.003 0.502 0.500
O 0.497 0.873 0.146
O 0.003 0.956 0.198
O 0.505 0.461 0.191
O 0.001 0.376 0.133
O 0.198 0.117 0.222
O 0.692 0.598 0.994
O 0.807 0.214 0.104
O 0.311 0.739 0.346
O 0.349 0.706 0.069
O 0.863 0.899 0.033
O 0.649 0.628 0.270
O 0.151 0.433 0.295
O 0.500 0.832 0.830
O 0.008 0.989 0.499
O 0.507 0.207 0.472
O 0.005 0.297 0.541
O 0.506 0.798 0.521
O 0.003 0.708 0.462
O 0.210 0.452 0.542
O 0.700 0.922 0.319
O 0.798 0.549 0.456
O 0.315 0.077 0.664
O 0.358 0.039 0.397
O 0.844 0.237 0.363
O 0.656 0.965 0.598
O 0.139 0.761 0.633
O 0.503 0.166 0.164
O 0.992 0.349 0.835
O 0.490 0.544 0.812
O 0.994 0.634 0.868
O 0.495 0.125 0.859
O 0.995 0.036 0.794
O 0.203 0.787 0.871
O 0.683 0.257 0.665
O 0.790 0.888 0.799
O 0.298 0.416 0.012
O 0.347 0.369 0.731
O 0.853 0.579 0.703
O 0.639 0.300 0.937
O 0.155 0.095 0.968
O 0.499 0.505 0.507
O 0.002 0.668 0.164
Nb has 4 or 6 O at 1.80–2.10 Å, not counting any longer bonds; V has 4 or 6 O at 1.65–2.02 Å, not counting any longer bonds; Sn has 6 O at 2.00–2.05 Å.
Volume 13.61 Å³/atom. Energy +24.6 meV/atom.
By those neighbours, the Nb polyhedra share corners with one another and form isolated groups; the V polyhedra share corners with one another and form sheets; no two Sn share an anion. All the bonds between cations and anions together form a three-dimensional network.

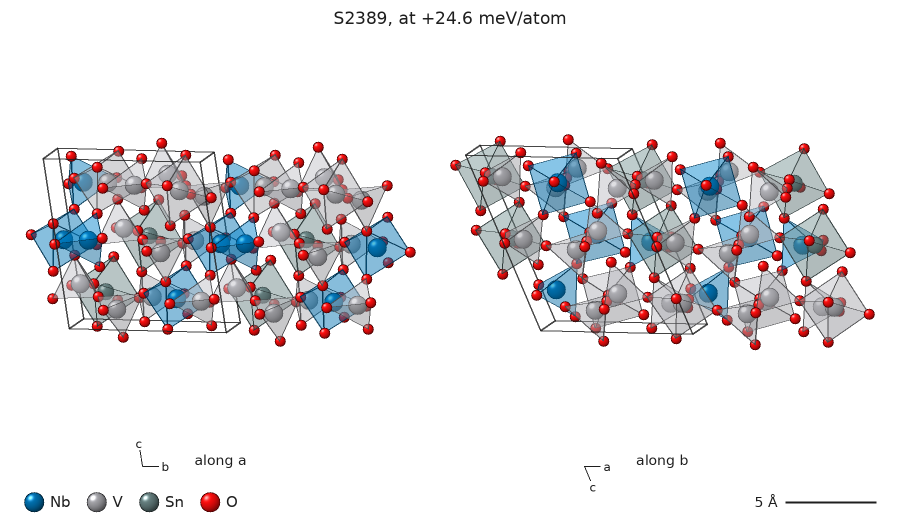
S2389, at +24.6 meV/atom, seen along a (left) and along b (right), with its conventional cell outlined. Polyhedra are drawn round Nb, V and Sn.

The lowest state's formation energy from the elements is -2.384 eV per atom. It lies at +32.6 meV/atom against the lowest mixture of the competing phases that were tried. At 0 K in this potential, Nb2V6SnO21 is unstable against decomposition into V3O7, Nb2O5 and SnO2. In this potential, at 100, 200 and 300 K Nb2V6SnO21 is unstable, and would split into Nb2O5, SnO2 and V3O7; at 450, 600, 750 and 900 K it is unstable, and would split into NbVO5, SnO2 and V4O9.
